# Valence photoemission: Sr3Y13Al4, polymorph F1

Sr3Y13Al4 is treated as an alloy, with no charges.

An X-ray ejects a valence electron from close to a nucleus, where its orbital is much as in the free atom. So the spectrum is the density of filled states, with each element's s, p, d and f parts weighted by that atomic shell's cross-section: I(E) = Σ (σ/s) × D(E), with s the share that is explained below. The weights fall at different rates as the photons harden, so two photon energies tell the orbitals apart.

The states are from r²SCAN, at a cutoff of 500 eV, on the structure that r²SCAN+rVV10 relaxed, and are repeated in LAK, a meta-GGA of another design, for an error bar. Their energies are Kohn–Sham levels, which put localised bands at too small a binding energy. Spin–orbit splitting, satellites, lifetimes and the angle of emission are left out. Spectra are broadened to 0.6 eV at half height.

A cross-section is for a whole electron, while D(E) counts only the part of each state that lies inside the atoms' spheres. So each cross-section is divided by the share of the free atom's orbital that lies inside the same sphere. That is rough where the share is small, as for a cation's empty outer shells.

Nothing bound by more than 34 eV is shown.

Ordering of polymorph F1: F1-1, C2/m, 20 atoms, standing for orderings with 95% of the polymorph's weight at 300 K. Taken as metals: Sr3Y13Al4, Y2Al, Y, Sr.

For reference, Y2Al, Y and Sr are relaxed in the same way and put through the same calculation. They made up the lowest mixture of competing phases at 0 K in the learned potential of the structure search. DFT may favour another mixture, so a sample that split could hold other phases, with other spectra.

The cross-sections are calculated for free atoms in their ground configurations, in the Hartree–Fock–Slater model, without relativity. For each electron of a shell l they are σ = (4π²αω/3)[l R(l − 1)² + (l + 1) R(l + 1)²]/(2l + 1), with R the radial dipole integral to the continuum. Each orbital is given the cross-section of the element's outermost shell of that kind. Where the filled s or p shell beneath is in the valence too, states within 6 eV of that deep band's peak are given the deep shell's cross-section instead. A d or f part with no such shell in the valence is mostly the neighbours' tails, and gets no weight.

| Shell | Level in the free atom (eV) | Barns per electron at 1.5 keV | Barns per electron at 6 keV | Radius set for the sphere (Å) | Share inside it |
| --- | --- | --- | --- | --- | --- |
| Al 3s | -10.1 | 357 | 10.2 | 1.21 | 0.498 |
| Al 3p | -4.9 | 43.9 | 0.338 | 1.21 | 0.254 |
| Sr 5s | -5.0 | 171 | 10.7 | 1.45 | 0.14 |
| Sr 5p | -2.9 | 72.1 | 2.2 | 1.45 | 0.0359 |
| Sr 4p | -27.7 | 1700 | 52.2 | 1.45 | 0.968 |
| Sr 4d | -4.0 | 280 | 2.1 | 1.45 | 0.616 |
| Y 5s | -5.5 | 206 | 13 | 1.45 | 0.189 |
| Y 5p | -3.1 | 89.2 | 2.83 | 1.45 | 0.0513 |
| Y 4p | -32.6 | 2000 | 63.6 | 1.45 | 0.981 |
| Y 4d | -5.6 | 428 | 3.37 | 1.45 | 0.743 |

## Sr3Y13Al4, polymorph F1, ordering F1-1

In r²SCAN, on a 10×6×2 mesh, the Fermi level is at 3.5216 eV. The settings and the last cycles are below, and then, as a sample of VASP's projections, those of the highest filled band at the first k-point. The atoms are 4 Al, 3 Sr, 13 Y, in that order.

```
ENCUT = 500
ISMEAR = 0
SIGMA = 0.1
METAGGA = R2SCAN
LORBIT = 1
RWIGS = 1.21 1.45 1.45

       N       E                     dE             d eps       ncg     rms          rms(c)
DAV:   4    -0.353017098654E+03    0.11912E-04   -0.68666E-04 16320   0.561E-02    0.261E-02
DAV:   5    -0.353017104945E+03   -0.62903E-05   -0.63692E-05 12160   0.171E-02
   1 F= -.35301710E+03 E0= -.35296378E+03  d E =-.106656E+00

band    88 # energy    3.36712320 # occ.  1.97109046
ion      s     py     pz     px    dxy    dyz    dz2    dxz  x2-y2  fy3x2   fxyz   fyz2    fz3   fxz2   fzx2    fx3    tot
    1  0.000  0.000  0.000  0.000  0.000  0.000  0.000  0.000  0.000  0.000  0.000  0.000  0.000  0.000  0.000  0.000  0.001
    2  0.000  0.000  0.000  0.000  0.000  0.000  0.000  0.000  0.000  0.000  0.000  0.000  0.000  0.000  0.000  0.000  0.001
    3  0.000  0.000  0.002  0.000  0.000  0.000  0.001  0.001  0.000  0.000  0.000  0.000  0.000  0.000  0.000  0.000  0.004
    4  0.000  0.000  0.002  0.000  0.000  0.000  0.001  0.001  0.000  0.000  0.000  0.000  0.000  0.000  0.000  0.000  0.004
    5  0.001  0.000  0.001  0.001  0.000  0.000  0.001  0.008  0.008  0.000  0.000  0.000  0.000  0.000  0.000  0.000  0.020
    6  0.000  0.000  0.002  0.000  0.000  0.000  0.000  0.000  0.000  0.000  0.000  0.000  0.000  0.000  0.000  0.000  0.003
    7  0.001  0.000  0.001  0.001  0.000  0.000  0.001  0.008  0.008  0.000  0.000  0.000  0.000  0.000  0.000  0.000  0.020
    8  0.000  0.000  0.000  0.001  0.000  0.000  0.000  0.003  0.000  0.000  0.000  0.000  0.000  0.000  0.000  0.000  0.005
    9  0.000  0.000  0.000  0.000  0.000  0.000  0.000  0.000  0.000  0.000  0.000  0.000  0.000  0.000  0.000  0.000  0.000
   10  0.000  0.000  0.001  0.000  0.000  0.000  0.014  0.001  0.004  0.000  0.000  0.000  0.000  0.000  0.000  0.000  0.019
   11  0.000  0.000  0.001  0.000  0.000  0.000  0.014  0.001  0.004  0.000  0.000  0.000  0.000  0.000  0.000  0.000  0.019
   12  0.000  0.000  0.001  0.001  0.000  0.000  0.004  0.004  0.004  0.000  0.000  0.000  0.000  0.000  0.000  0.000  0.014
   13  0.000  0.000  0.000  0.001  0.000  0.000  0.000  0.003  0.000  0.000  0.000  0.000  0.000  0.000  0.000  0.000  0.005
   14  0.001  0.000  0.001  0.000  0.000  0.000  0.016  0.003  0.007  0.000  0.000  0.000  0.000  0.000  0.000  0.000  0.027
   15  0.001  0.000  0.000  0.013  0.000  0.000  0.011  0.002  0.003  0.000  0.000  0.000  0.000  0.000  0.000  0.000  0.030
   16  0.000  0.000  0.001  0.006  0.000  0.000  0.006  0.028  0.007  0.000  0.000  0.000  0.000  0.000  0.000  0.000  0.048
   17  0.001  0.000  0.000  0.013  0.000  0.000  0.011  0.002  0.003  0.000  0.000  0.000  0.000  0.000  0.000  0.000  0.030
   18  0.000  0.000  0.001  0.006  0.000  0.000  0.006  0.028  0.007  0.000  0.000  0.000  0.000  0.000  0.000  0.000  0.048
   19  0.001  0.000  0.001  0.000  0.000  0.000  0.016  0.003  0.007  0.000  0.000  0.000  0.000  0.000  0.000  0.000  0.027
   20  0.000  0.000  0.001  0.001  0.000  0.000  0.004  0.004  0.004  0.000  0.000  0.000  0.000  0.000  0.000  0.000  0.014
tot    0.007  0.000  0.013  0.048  0.000  0.000  0.104  0.099  0.066  0.000  0.000  0.000  0.001  0.000  0.000  0.001  0.340
```

In LAK, on a 10×6×2 mesh, the Fermi level is at 3.6477 eV. The settings and the last cycles are below, and then, as a sample of VASP's projections, those of the highest filled band at the first k-point. The atoms are 4 Al, 3 Sr, 13 Y, in that order.

```
ENCUT = 500
ISMEAR = 0
SIGMA = 0.1
METAGGA = LAK
LORBIT = 1
RWIGS = 1.21 1.45 1.45

       N       E                     dE             d eps       ncg     rms          rms(c)
DAV:  66     0.244092850720E+03    0.12637E-03   -0.37822E-05  9432   0.308E-02    0.147E-01
DAV:  67     0.244092859359E+03    0.86390E-05   -0.32791E-05 10464   0.234E-02
   1 F= 0.24409286E+03 E0= 0.24414150E+03  d E =-.972884E-01

band    88 # energy    3.46130002 # occ.  1.99162880
ion      s     py     pz     px    dxy    dyz    dz2    dxz  x2-y2  fy3x2   fxyz   fyz2    fz3   fxz2   fzx2    fx3    tot
    1  0.000  0.000  0.000  0.000  0.000  0.000  0.001  0.000  0.000  0.000  0.000  0.000  0.000  0.000  0.000  0.000  0.001
    2  0.000  0.000  0.000  0.000  0.000  0.000  0.001  0.000  0.000  0.000  0.000  0.000  0.000  0.000  0.000  0.000  0.001
    3  0.000  0.000  0.001  0.000  0.000  0.000  0.001  0.001  0.000  0.000  0.000  0.000  0.000  0.000  0.000  0.000  0.003
    4  0.000  0.000  0.001  0.000  0.000  0.000  0.001  0.001  0.000  0.000  0.000  0.000  0.000  0.000  0.000  0.000  0.003
    5  0.002  0.000  0.001  0.001  0.000  0.000  0.001  0.009  0.007  0.000  0.000  0.000  0.000  0.000  0.000  0.000  0.020
    6  0.000  0.000  0.002  0.000  0.000  0.000  0.000  0.000  0.000  0.000  0.000  0.000  0.000  0.000  0.000  0.000  0.002
    7  0.002  0.000  0.001  0.001  0.000  0.000  0.001  0.009  0.007  0.000  0.000  0.000  0.000  0.000  0.000  0.000  0.020
    8  0.000  0.000  0.000  0.001  0.000  0.000  0.000  0.006  0.001  0.000  0.000  0.000  0.000  0.000  0.000  0.000  0.008
    9  0.000  0.000  0.000  0.000  0.000  0.000  0.000  0.000  0.000  0.000  0.000  0.000  0.000  0.000  0.000  0.000  0.000
   10  0.000  0.000  0.000  0.000  0.000  0.000  0.010  0.003  0.003  0.000  0.000  0.000  0.000  0.000  0.000  0.000  0.017
   11  0.000  0.000  0.000  0.000  0.000  0.000  0.010  0.003  0.003  0.000  0.000  0.000  0.000  0.000  0.000  0.000  0.017
   12  0.000  0.000  0.001  0.001  0.000  0.000  0.001  0.001  0.002  0.000  0.000  0.000  0.000  0.000  0.000  0.000  0.007
   13  0.000  0.000  0.000  0.001  0.000  0.000  0.000  0.006  0.001  0.000  0.000  0.000  0.000  0.000  0.000  0.000  0.008
   14  0.000  0.000  0.001  0.001  0.000  0.000  0.016  0.004  0.006  0.000  0.000  0.000  0.000  0.000  0.000  0.000  0.028
   15  0.001  0.000  0.000  0.013  0.000  0.000  0.012  0.001  0.003  0.000  0.000  0.000  0.000  0.000  0.000  0.000  0.029
   16  0.000  0.000  0.001  0.006  0.000  0.000  0.004  0.031  0.004  0.000  0.000  0.000  0.000  0.000  0.000  0.000  0.047
   17  0.001  0.000  0.000  0.013  0.000  0.000  0.012  0.001  0.003  0.000  0.000  0.000  0.000  0.000  0.000  0.000  0.029
   18  0.000  0.000  0.001  0.006  0.000  0.000  0.004  0.031  0.004  0.000  0.000  0.000  0.000  0.000  0.000  0.000  0.047
   19  0.000  0.000  0.001  0.001  0.000  0.000  0.016  0.004  0.006  0.000  0.000  0.000  0.000  0.000  0.000  0.000  0.028
   20  0.000  0.000  0.001  0.001  0.000  0.000  0.001  0.001  0.002  0.000  0.000  0.000  0.000  0.000  0.000  0.000  0.007
tot    0.006  0.000  0.011  0.048  0.000  0.000  0.090  0.113  0.056  0.000  0.000  0.000  0.000  0.000  0.000  0.001  0.325
```

The filled states of r²SCAN, per eV and atom, summed from VASP's projections with a Gaussian of standard deviation 0.15 eV, and the two spectra in barns per eV and atom, are below. Rows with next to no filled states are left out.

| Binding energy (eV) | Al s | Al p | Al d | Sr s | Sr p | Sr d | Y s | Y p | Y d | At 1.5 keV | At 6 keV |
| --- | --- | --- | --- | --- | --- | --- | --- | --- | --- | --- | --- |
| -0.4 | 0.000 | 0.000 | 0.000 | 0.000 | 0.000 | 0.000 | 0.000 | 0.000 | 0.002 | 16.9 | 0.283 |
| -0.2 | 0.000 | 0.002 | 0.000 | 0.000 | 0.001 | 0.003 | 0.001 | 0.004 | 0.033 | 57.5 | 0.988 |
| 0.0 | 0.000 | 0.010 | 0.002 | 0.001 | 0.004 | 0.013 | 0.004 | 0.017 | 0.133 | 128 | 2.25 |
| 0.2 | 0.001 | 0.018 | 0.003 | 0.002 | 0.006 | 0.021 | 0.008 | 0.034 | 0.223 | 201 | 3.64 |
| 0.4 | 0.001 | 0.024 | 0.004 | 0.003 | 0.005 | 0.022 | 0.011 | 0.043 | 0.265 | 245 | 4.56 |
| 0.6 | 0.002 | 0.028 | 0.004 | 0.004 | 0.005 | 0.019 | 0.015 | 0.039 | 0.265 | 254 | 4.85 |
| 0.8 | 0.003 | 0.030 | 0.004 | 0.004 | 0.004 | 0.014 | 0.017 | 0.032 | 0.245 | 239 | 4.71 |
| 1.0 | 0.003 | 0.032 | 0.003 | 0.005 | 0.004 | 0.011 | 0.017 | 0.027 | 0.216 | 218 | 4.45 |
| 1.2 | 0.003 | 0.039 | 0.002 | 0.006 | 0.004 | 0.009 | 0.016 | 0.024 | 0.176 | 200 | 4.31 |
| 1.4 | 0.003 | 0.057 | 0.001 | 0.007 | 0.003 | 0.007 | 0.018 | 0.027 | 0.170 | 188 | 4.31 |
| 1.6 | 0.003 | 0.058 | 0.001 | 0.006 | 0.003 | 0.005 | 0.022 | 0.026 | 0.148 | 167 | 4.14 |
| 1.8 | 0.002 | 0.036 | 0.001 | 0.005 | 0.003 | 0.003 | 0.022 | 0.019 | 0.087 | 134 | 3.69 |
| 2.0 | 0.003 | 0.023 | 0.001 | 0.004 | 0.002 | 0.002 | 0.021 | 0.013 | 0.050 | 107 | 3.3 |
| 2.2 | 0.005 | 0.022 | 0.000 | 0.004 | 0.002 | 0.001 | 0.024 | 0.012 | 0.043 | 98.7 | 3.37 |
| 2.4 | 0.008 | 0.028 | 0.000 | 0.004 | 0.002 | 0.001 | 0.034 | 0.014 | 0.049 | 104 | 3.74 |
| 2.6 | 0.011 | 0.032 | 0.000 | 0.004 | 0.002 | 0.001 | 0.039 | 0.015 | 0.049 | 103 | 3.86 |
| 2.8 | 0.008 | 0.023 | 0.000 | 0.003 | 0.001 | 0.001 | 0.031 | 0.011 | 0.031 | 88.5 | 3.45 |
| 3.0 | 0.004 | 0.016 | 0.000 | 0.003 | 0.001 | 0.000 | 0.026 | 0.009 | 0.017 | 68.7 | 2.84 |
| 3.2 | 0.003 | 0.012 | 0.000 | 0.003 | 0.001 | 0.000 | 0.023 | 0.007 | 0.011 | 52.3 | 2.3 |
| 3.4 | 0.002 | 0.008 | 0.000 | 0.003 | 0.001 | 0.000 | 0.018 | 0.005 | 0.006 | 37.8 | 1.75 |
| 3.6 | 0.001 | 0.004 | 0.000 | 0.002 | 0.000 | 0.000 | 0.011 | 0.002 | 0.003 | 24 | 1.16 |
| 3.8 | 0.000 | 0.002 | 0.000 | 0.001 | 0.000 | 0.000 | 0.005 | 0.001 | 0.001 | 12.5 | 0.618 |
| 4.0 | 0.000 | 0.000 | 0.000 | 0.000 | 0.000 | 0.000 | 0.001 | 0.000 | 0.000 | 6.81 | 0.293 |
| 4.2 | 0.003 | 0.000 | 0.000 | 0.000 | 0.000 | 0.000 | 0.000 | 0.000 | 0.001 | 10.7 | 0.318 |
| 4.4 | 0.020 | 0.000 | 0.000 | 0.000 | 0.000 | 0.000 | 0.000 | 0.002 | 0.005 | 26 | 0.711 |
| 4.6 | 0.050 | 0.000 | 0.000 | 0.000 | 0.000 | 0.000 | 0.001 | 0.005 | 0.013 | 45.9 | 1.27 |
| 4.8 | 0.065 | 0.001 | 0.000 | 0.000 | 0.000 | 0.000 | 0.003 | 0.007 | 0.015 | 57.3 | 1.63 |
| 5.0 | 0.048 | 0.001 | 0.000 | 0.000 | 0.000 | 0.000 | 0.004 | 0.005 | 0.009 | 57.7 | 1.71 |
| 5.2 | 0.046 | 0.001 | 0.000 | 0.000 | 0.000 | 0.000 | 0.005 | 0.006 | 0.007 | 57.7 | 1.8 |
| 5.4 | 0.055 | 0.001 | 0.000 | 0.000 | 0.000 | 0.000 | 0.008 | 0.007 | 0.006 | 62.1 | 2.02 |
| 5.6 | 0.061 | 0.001 | 0.000 | 0.000 | 0.000 | 0.000 | 0.010 | 0.008 | 0.005 | 64.3 | 2.16 |
| 5.8 | 0.052 | 0.001 | 0.000 | 0.000 | 0.000 | 0.000 | 0.010 | 0.006 | 0.004 | 59.1 | 2.04 |
| 6.0 | 0.041 | 0.001 | 0.000 | 0.000 | 0.000 | 0.000 | 0.010 | 0.004 | 0.003 | 47.7 | 1.7 |
| 6.2 | 0.027 | 0.000 | 0.000 | 0.000 | 0.000 | 0.000 | 0.008 | 0.002 | 0.001 | 33.9 | 1.25 |
| 6.4 | 0.016 | 0.000 | 0.000 | 0.000 | 0.000 | 0.000 | 0.005 | 0.001 | 0.001 | 20.7 | 0.786 |
| 6.6 | 0.007 | 0.000 | 0.000 | 0.000 | 0.000 | 0.000 | 0.002 | 0.000 | 0.000 | 10.4 | 0.404 |
| 6.8 | 0.001 | 0.000 | 0.000 | 0.000 | 0.000 | 0.000 | 0.000 | 0.000 | 0.000 | 3.88 | 0.154 |
| 18.2 | 0.000 | 0.000 | 0.000 | 0.000 | 0.010 | 0.000 | 0.000 | 0.000 | 0.000 | 232 | 7.12 |
| 18.4 | 0.000 | 0.000 | 0.000 | 0.000 | 0.231 | 0.000 | 0.000 | 0.000 | 0.000 | 767 | 23.5 |
| 18.6 | 0.000 | 0.000 | 0.000 | 0.000 | 1.105 | 0.000 | 0.000 | 0.000 | 0.000 | 1460 | 44.8 |
| 18.8 | 0.000 | 0.000 | 0.000 | 0.000 | 1.229 | 0.000 | 0.000 | 0.000 | 0.000 | 1720 | 52.8 |
| 19.0 | 0.000 | 0.000 | 0.000 | 0.000 | 0.768 | 0.000 | 0.000 | 0.000 | 0.000 | 1430 | 43.7 |
| 19.2 | 0.000 | 0.000 | 0.000 | 0.000 | 0.579 | 0.000 | 0.000 | 0.000 | 0.000 | 935 | 28.7 |
| 19.4 | 0.000 | 0.000 | 0.000 | 0.000 | 0.173 | 0.000 | 0.000 | 0.000 | 0.000 | 462 | 14.2 |
| 19.6 | 0.000 | 0.000 | 0.000 | 0.000 | 0.013 | 0.000 | 0.000 | 0.000 | 0.000 | 151 | 4.62 |
| 22.6 | 0.000 | 0.000 | 0.000 | 0.000 | 0.000 | 0.000 | 0.000 | 0.001 | 0.000 | 167 | 5.32 |
| 22.8 | 0.000 | 0.000 | 0.000 | 0.000 | 0.000 | 0.000 | 0.000 | 0.057 | 0.000 | 886 | 28.2 |
| 23.0 | 0.000 | 0.000 | 0.000 | 0.000 | 0.000 | 0.000 | 0.000 | 0.848 | 0.000 | 2810 | 89.4 |
| 23.2 | 0.000 | 0.000 | 0.000 | 0.000 | 0.000 | 0.000 | 0.000 | 3.108 | 0.000 | 5600 | 179 |
| 23.4 | 0.000 | 0.000 | 0.000 | 0.000 | 0.000 | 0.000 | 0.000 | 4.411 | 0.000 | 7650 | 244 |
| 23.6 | 0.000 | 0.000 | 0.000 | 0.000 | 0.000 | 0.000 | 0.000 | 4.346 | 0.000 | 7770 | 248 |
| 23.8 | 0.000 | 0.000 | 0.000 | 0.000 | 0.000 | 0.000 | 0.000 | 3.161 | 0.000 | 6200 | 198 |
| 24.0 | 0.000 | 0.000 | 0.000 | 0.000 | 0.000 | 0.000 | 0.000 | 1.902 | 0.000 | 3910 | 125 |
| 24.2 | 0.000 | 0.000 | 0.000 | 0.000 | 0.000 | 0.000 | 0.000 | 0.579 | 0.000 | 1840 | 58.7 |
| 24.4 | 0.000 | 0.000 | 0.000 | 0.000 | 0.000 | 0.000 | 0.000 | 0.040 | 0.000 | 582 | 18.5 |
| 24.6 | 0.000 | 0.000 | 0.000 | 0.000 | 0.000 | 0.000 | 0.000 | 0.001 | 0.000 | 112 | 3.57 |

The peaks at 1.5 keV are below. A peak's place in LAK is the energy that has the same share of the electrons above it.

| Phase | Binding energy (eV) | In LAK (eV) | Height (b/eV per atom) | Made of |
| --- | --- | --- | --- | --- |
| F1-1 | 0.6 ± <0.1 | 0.6 | 254 | Y d 58%, Y p 25% |
| F1-1 | 5.6 ± 0.4 | 6.0 | 64.3 | Al s 61%, Y p 19%, Y s 15% |
| F1-1 | 18.8 ± 0.1 | 18.9 | 1720 | Sr p 100% |
| F1-1 | 23.5 ± 0.2 | 23.7 | 7970 | Y p 100% |

## Y2Al, a competing phase

In r²SCAN, on a 7×6×4 mesh, the Fermi level is at 4.2046 eV. The settings and the last cycles are below, and then, as a sample of VASP's projections, those of the highest filled band at the first k-point. The atoms are 4 Al, 8 Y, in that order.

```
ENCUT = 500
ISMEAR = 0
SIGMA = 0.1
METAGGA = R2SCAN
LORBIT = 1
RWIGS = 1.21 1.45

       N       E                     dE             d eps       ncg     rms          rms(c)
DAV:   5    -0.193479466309E+03    0.25988E-04   -0.93226E-04  7400   0.108E-01    0.139E-01
DAV:   6    -0.193479467034E+03   -0.72561E-06   -0.51648E-05  5864   0.268E-02
   1 F= -.19347947E+03 E0= -.19345726E+03  d E =-.444117E-01

band    52 # energy    4.12248673 # occ.  1.75447621
ion      s     py     pz     px    dxy    dyz    dz2    dxz  x2-y2  fy3x2   fxyz   fyz2    fz3   fxz2   fzx2    fx3    tot
    1  0.000  0.002  0.000  0.000  0.001  0.002  0.000  0.000  0.000  0.000  0.000  0.000  0.000  0.000  0.000  0.000  0.006
    2  0.000  0.002  0.000  0.000  0.001  0.002  0.000  0.000  0.000  0.000  0.000  0.000  0.000  0.000  0.000  0.000  0.006
    3  0.000  0.002  0.000  0.000  0.001  0.002  0.000  0.000  0.000  0.000  0.000  0.000  0.000  0.000  0.000  0.000  0.006
    4  0.000  0.002  0.000  0.000  0.001  0.002  0.000  0.000  0.000  0.000  0.000  0.000  0.000  0.000  0.000  0.000  0.006
    5  0.000  0.004  0.000  0.000  0.041  0.007  0.000  0.000  0.000  0.000  0.000  0.000  0.000  0.000  0.000  0.000  0.053
    6  0.000  0.004  0.000  0.000  0.041  0.007  0.000  0.000  0.000  0.000  0.000  0.000  0.000  0.000  0.000  0.000  0.053
    7  0.000  0.004  0.000  0.000  0.041  0.007  0.000  0.000  0.000  0.000  0.000  0.000  0.000  0.000  0.000  0.000  0.053
    8  0.000  0.004  0.000  0.000  0.041  0.007  0.000  0.000  0.000  0.000  0.000  0.000  0.000  0.000  0.000  0.000  0.053
    9  0.000  0.004  0.000  0.000  0.024  0.029  0.000  0.000  0.000  0.000  0.000  0.000  0.000  0.000  0.000  0.000  0.057
   10  0.000  0.004  0.000  0.000  0.024  0.029  0.000  0.000  0.000  0.000  0.000  0.000  0.000  0.000  0.000  0.000  0.057
   11  0.000  0.004  0.000  0.000  0.024  0.029  0.000  0.000  0.000  0.000  0.000  0.000  0.000  0.000  0.000  0.000  0.057
   12  0.000  0.004  0.000  0.000  0.024  0.029  0.000  0.000  0.000  0.000  0.000  0.000  0.000  0.000  0.000  0.000  0.057
tot    0.000  0.042  0.000  0.000  0.266  0.153  0.000  0.000  0.000  0.000  0.000  0.001  0.000  0.000  0.000  0.000  0.462
```

In LAK, on a 7×6×4 mesh, the Fermi level is at 4.3832 eV. The settings and the last cycles are below, and then, as a sample of VASP's projections, those of the highest filled band at the first k-point. The atoms are 4 Al, 8 Y, in that order.

```
ENCUT = 500
ISMEAR = 0
SIGMA = 0.1
METAGGA = LAK
LORBIT = 1
RWIGS = 1.21 1.45

       N       E                     dE             d eps       ncg     rms          rms(c)
DAV:   9     0.115524016402E+03   -0.11889E-03   -0.42291E-06  3648   0.110E-02    0.137E-02
DAV:  10     0.115524007839E+03   -0.85633E-05   -0.17308E-06  3643   0.634E-03
   1 F= 0.11552401E+03 E0= 0.11554456E+03  d E =-.410991E-01

band    52 # energy    4.29877800 # occ.  1.76729912
ion      s     py     pz     px    dxy    dyz    dz2    dxz  x2-y2  fy3x2   fxyz   fyz2    fz3   fxz2   fzx2    fx3    tot
    1  0.000  0.002  0.000  0.000  0.002  0.002  0.000  0.000  0.000  0.000  0.000  0.000  0.000  0.000  0.000  0.000  0.006
    2  0.000  0.002  0.000  0.000  0.002  0.002  0.000  0.000  0.000  0.000  0.000  0.000  0.000  0.000  0.000  0.000  0.006
    3  0.000  0.002  0.000  0.000  0.002  0.002  0.000  0.000  0.000  0.000  0.000  0.000  0.000  0.000  0.000  0.000  0.006
    4  0.000  0.002  0.000  0.000  0.002  0.002  0.000  0.000  0.000  0.000  0.000  0.000  0.000  0.000  0.000  0.000  0.006
    5  0.000  0.004  0.000  0.000  0.042  0.007  0.000  0.000  0.000  0.000  0.000  0.000  0.000  0.000  0.000  0.000  0.053
    6  0.000  0.004  0.000  0.000  0.042  0.007  0.000  0.000  0.000  0.000  0.000  0.000  0.000  0.000  0.000  0.000  0.053
    7  0.000  0.004  0.000  0.000  0.042  0.007  0.000  0.000  0.000  0.000  0.000  0.000  0.000  0.000  0.000  0.000  0.053
    8  0.000  0.004  0.000  0.000  0.042  0.007  0.000  0.000  0.000  0.000  0.000  0.000  0.000  0.000  0.000  0.000  0.053
    9  0.000  0.004  0.000  0.000  0.024  0.028  0.000  0.000  0.000  0.000  0.000  0.000  0.000  0.000  0.000  0.000  0.056
   10  0.000  0.004  0.000  0.000  0.024  0.028  0.000  0.000  0.000  0.000  0.000  0.000  0.000  0.000  0.000  0.000  0.056
   11  0.000  0.004  0.000  0.000  0.024  0.028  0.000  0.000  0.000  0.000  0.000  0.000  0.000  0.000  0.000  0.000  0.056
   12  0.000  0.004  0.000  0.000  0.024  0.028  0.000  0.000  0.000  0.000  0.000  0.000  0.000  0.000  0.000  0.000  0.056
tot    0.000  0.040  0.000  0.000  0.269  0.149  0.000  0.000  0.000  0.000  0.000  0.001  0.000  0.000  0.000  0.000  0.459
```

The filled states of r²SCAN, per eV and atom, summed from VASP's projections with a Gaussian of standard deviation 0.15 eV, and the two spectra in barns per eV and atom, are below. Rows with next to no filled states are left out.

| Binding energy (eV) | Al s | Al p | Al d | Y s | Y p | Y d | At 1.5 keV | At 6 keV |
| --- | --- | --- | --- | --- | --- | --- | --- | --- |
| -0.4 | 0.000 | 0.000 | 0.000 | 0.000 | 0.000 | 0.002 | 13.3 | 0.201 |
| -0.2 | 0.000 | 0.003 | 0.001 | 0.001 | 0.003 | 0.030 | 45.1 | 0.688 |
| 0.0 | 0.001 | 0.012 | 0.004 | 0.004 | 0.012 | 0.129 | 96.5 | 1.49 |
| 0.2 | 0.002 | 0.021 | 0.007 | 0.008 | 0.020 | 0.217 | 138 | 2.19 |
| 0.4 | 0.002 | 0.025 | 0.005 | 0.007 | 0.020 | 0.172 | 154 | 2.53 |
| 0.6 | 0.002 | 0.044 | 0.004 | 0.006 | 0.025 | 0.152 | 168 | 2.87 |
| 0.8 | 0.002 | 0.076 | 0.004 | 0.007 | 0.036 | 0.221 | 195 | 3.39 |
| 1.0 | 0.002 | 0.088 | 0.004 | 0.008 | 0.040 | 0.224 | 211 | 3.78 |
| 1.2 | 0.002 | 0.085 | 0.003 | 0.011 | 0.039 | 0.195 | 211 | 3.95 |
| 1.4 | 0.003 | 0.085 | 0.003 | 0.015 | 0.036 | 0.190 | 206 | 4.05 |
| 1.6 | 0.004 | 0.090 | 0.002 | 0.020 | 0.034 | 0.192 | 196 | 4.07 |
| 1.8 | 0.005 | 0.078 | 0.002 | 0.023 | 0.028 | 0.159 | 170 | 3.78 |
| 2.0 | 0.006 | 0.049 | 0.001 | 0.021 | 0.019 | 0.093 | 133 | 3.26 |
| 2.2 | 0.008 | 0.035 | 0.001 | 0.020 | 0.014 | 0.061 | 105 | 2.87 |
| 2.4 | 0.009 | 0.035 | 0.001 | 0.022 | 0.012 | 0.056 | 94.9 | 2.83 |
| 2.6 | 0.009 | 0.038 | 0.001 | 0.026 | 0.013 | 0.052 | 97.7 | 3.15 |
| 2.8 | 0.010 | 0.042 | 0.001 | 0.036 | 0.014 | 0.053 | 105 | 3.62 |
| 3.0 | 0.011 | 0.044 | 0.001 | 0.045 | 0.015 | 0.052 | 101 | 3.7 |
| 3.2 | 0.006 | 0.030 | 0.000 | 0.035 | 0.010 | 0.032 | 77.6 | 2.96 |
| 3.4 | 0.002 | 0.013 | 0.000 | 0.017 | 0.004 | 0.013 | 43.6 | 1.72 |
| 3.6 | 0.000 | 0.002 | 0.000 | 0.003 | 0.001 | 0.002 | 17 | 0.69 |
| 4.4 | 0.001 | 0.000 | 0.000 | 0.000 | 0.000 | 0.000 | 12.3 | 0.334 |
| 4.6 | 0.018 | 0.000 | 0.000 | 0.000 | 0.002 | 0.005 | 45.8 | 1.26 |
| 4.8 | 0.096 | 0.001 | 0.000 | 0.003 | 0.010 | 0.025 | 106 | 2.96 |
| 5.0 | 0.191 | 0.001 | 0.000 | 0.007 | 0.022 | 0.044 | 157 | 4.47 |
| 5.2 | 0.156 | 0.002 | 0.000 | 0.011 | 0.020 | 0.029 | 158 | 4.66 |
| 5.4 | 0.097 | 0.002 | 0.000 | 0.012 | 0.014 | 0.013 | 124 | 3.87 |
| 5.6 | 0.070 | 0.001 | 0.000 | 0.012 | 0.010 | 0.006 | 91.6 | 3.03 |
| 5.8 | 0.055 | 0.001 | 0.000 | 0.012 | 0.007 | 0.004 | 70 | 2.44 |
| 6.0 | 0.043 | 0.001 | 0.000 | 0.012 | 0.005 | 0.002 | 54.4 | 1.99 |
| 6.2 | 0.029 | 0.001 | 0.000 | 0.010 | 0.003 | 0.001 | 42 | 1.59 |
| 6.4 | 0.027 | 0.001 | 0.000 | 0.010 | 0.002 | 0.001 | 32.6 | 1.28 |
| 6.6 | 0.018 | 0.000 | 0.000 | 0.007 | 0.001 | 0.000 | 24.1 | 0.968 |
| 6.8 | 0.012 | 0.000 | 0.000 | 0.005 | 0.001 | 0.000 | 15.7 | 0.644 |
| 7.0 | 0.005 | 0.000 | 0.000 | 0.003 | 0.000 | 0.000 | 8.33 | 0.347 |
| 7.2 | 0.001 | 0.000 | 0.000 | 0.000 | 0.000 | 0.000 | 3.19 | 0.134 |
| 22.8 | 0.000 | 0.000 | 0.000 | 0.000 | 0.003 | 0.000 | 371 | 11.8 |
| 23.0 | 0.000 | 0.000 | 0.000 | 0.000 | 0.168 | 0.000 | 1750 | 55.6 |
| 23.2 | 0.000 | 0.000 | 0.000 | 0.000 | 1.878 | 0.000 | 4870 | 155 |
| 23.4 | 0.000 | 0.000 | 0.000 | 0.000 | 5.178 | 0.000 | 8450 | 269 |
| 23.6 | 0.000 | 0.000 | 0.000 | 0.000 | 5.865 | 0.000 | 9730 | 310 |
| 23.8 | 0.001 | 0.000 | 0.000 | 0.000 | 4.409 | 0.000 | 7660 | 244 |
| 24.0 | 0.000 | 0.000 | 0.000 | 0.000 | 1.303 | 0.000 | 4010 | 128 |
| 24.2 | 0.000 | 0.000 | 0.000 | 0.000 | 0.105 | 0.000 | 1320 | 42.1 |
| 24.4 | 0.000 | 0.000 | 0.000 | 0.000 | 0.002 | 0.000 | 261 | 8.32 |

The peaks at 1.5 keV are below. A peak's place in LAK is the energy that has the same share of the electrons above it.

| Phase | Binding energy (eV) | In LAK (eV) | Height (b/eV per atom) | Made of |
| --- | --- | --- | --- | --- |
| Y2Al | 1.1 ± 0.1 | 1.2 | 212 | Y d 56%, Y p 31% |
| Y2Al | 5.1 ± 0.2 | 5.3 | 164 | Al s 64%, Y p 19%, Y d 11% |
| Y2Al | 23.6 ± 0.2 | 23.8 | 9730 | Y p 100% |

## Y, a competing phase

In r²SCAN, on a 12×12×7 mesh, the Fermi level is at 2.9929 eV. The settings and the last cycles are below, and then, as a sample of VASP's projections, those of the highest filled band at the first k-point. The atoms are 2 Y, in that order.

```
ENCUT = 500
ISMEAR = 0
SIGMA = 0.1
METAGGA = R2SCAN
LORBIT = 1
RWIGS = 1.45

       N       E                     dE             d eps       ncg     rms          rms(c)
DAV:   6    -0.405501992834E+02    0.53394E-05   -0.10370E-05  3548   0.239E-02    0.227E-02
DAV:   7    -0.405501998801E+02   -0.59670E-06   -0.38180E-07  1860   0.481E-03
   1 F= -.40550200E+02 E0= -.40540562E+02  d E =-.192763E-01

band    10 # energy    1.14011201 # occ.  2.00000000
ion      s     py     pz     px    dxy    dyz    dz2    dxz  x2-y2  fy3x2   fxyz   fyz2    fz3   fxz2   fzx2    fx3    tot
    1  0.034  0.000  0.000  0.000  0.000  0.000  0.138  0.000  0.000  0.000  0.000  0.000  0.000  0.000  0.000  0.000  0.172
    2  0.034  0.000  0.000  0.000  0.000  0.000  0.138  0.000  0.000  0.000  0.000  0.000  0.000  0.000  0.000  0.000  0.172
tot    0.067  0.000  0.000  0.000  0.000  0.000  0.277  0.000  0.000  0.001  0.000  0.000  0.000  0.000  0.000  0.000  0.344
```

In LAK, on a 12×12×7 mesh, the Fermi level is at 3.1308 eV. The settings and the last cycles are below, and then, as a sample of VASP's projections, those of the highest filled band at the first k-point. The atoms are 2 Y, in that order.

```
ENCUT = 500
ISMEAR = 0
SIGMA = 0.1
METAGGA = LAK
LORBIT = 1
RWIGS = 1.45

       N       E                     dE             d eps       ncg     rms          rms(c)
DAV:  13     0.328200083129E+02   -0.22930E-05   -0.12901E-08  1632   0.890E-04    0.130E-04
DAV:  14     0.328200075000E+02   -0.81296E-06   -0.43762E-09  1620   0.465E-04
   1 F= 0.32820007E+02 E0= 0.32829005E+02  d E =-.179946E-01

band    10 # energy    1.32090391 # occ.  2.00000000
ion      s     py     pz     px    dxy    dyz    dz2    dxz  x2-y2  fy3x2   fxyz   fyz2    fz3   fxz2   fzx2    fx3    tot
    1  0.032  0.000  0.000  0.000  0.000  0.000  0.139  0.000  0.000  0.000  0.000  0.000  0.000  0.000  0.000  0.000  0.171
    2  0.032  0.000  0.000  0.000  0.000  0.000  0.139  0.000  0.000  0.000  0.000  0.000  0.000  0.000  0.000  0.000  0.171
tot    0.063  0.000  0.000  0.000  0.000  0.000  0.277  0.000  0.000  0.001  0.000  0.000  0.000  0.000  0.000  0.000  0.342
```

The filled states of r²SCAN, per eV and atom, summed from VASP's projections with a Gaussian of standard deviation 0.15 eV, and the two spectra in barns per eV and atom, are below. Rows with next to no filled states are left out.

| Binding energy (eV) | Y s | Y p | Y d | At 1.5 keV | At 6 keV |
| --- | --- | --- | --- | --- | --- |
| -0.4 | 0.000 | 0.001 | 0.005 | 33.2 | 0.554 |
| -0.2 | 0.001 | 0.012 | 0.069 | 110 | 1.84 |
| 0.0 | 0.004 | 0.047 | 0.271 | 236 | 3.93 |
| 0.2 | 0.007 | 0.077 | 0.477 | 349 | 5.73 |
| 0.4 | 0.009 | 0.071 | 0.502 | 387 | 6.28 |
| 0.6 | 0.011 | 0.052 | 0.461 | 363 | 5.96 |
| 0.8 | 0.021 | 0.039 | 0.383 | 320 | 5.69 |
| 1.0 | 0.035 | 0.036 | 0.304 | 282 | 5.79 |
| 1.2 | 0.045 | 0.036 | 0.249 | 252 | 5.98 |
| 1.4 | 0.048 | 0.029 | 0.190 | 230 | 6.2 |
| 1.6 | 0.062 | 0.031 | 0.175 | 217 | 6.51 |
| 1.8 | 0.071 | 0.033 | 0.155 | 196 | 6.38 |
| 2.0 | 0.049 | 0.023 | 0.082 | 159 | 5.63 |
| 2.2 | 0.049 | 0.023 | 0.048 | 127 | 4.94 |
| 2.4 | 0.049 | 0.023 | 0.033 | 105 | 4.39 |
| 2.6 | 0.036 | 0.015 | 0.017 | 85.5 | 3.78 |
| 2.8 | 0.037 | 0.014 | 0.012 | 72.1 | 3.35 |
| 3.0 | 0.034 | 0.012 | 0.009 | 63.6 | 3.07 |
| 3.2 | 0.033 | 0.010 | 0.005 | 55.6 | 2.77 |
| 3.4 | 0.028 | 0.008 | 0.003 | 47.5 | 2.44 |
| 3.6 | 0.025 | 0.006 | 0.002 | 41 | 2.17 |
| 3.8 | 0.027 | 0.005 | 0.001 | 35.6 | 1.94 |
| 4.0 | 0.020 | 0.003 | 0.001 | 29.7 | 1.66 |
| 4.2 | 0.019 | 0.002 | 0.000 | 24.2 | 1.38 |
| 4.4 | 0.016 | 0.002 | 0.000 | 19.1 | 1.12 |
| 4.6 | 0.011 | 0.001 | 0.000 | 13.3 | 0.793 |
| 4.8 | 0.006 | 0.000 | 0.000 | 7.65 | 0.463 |
| 5.0 | 0.001 | 0.000 | 0.000 | 3.28 | 0.201 |
| 22.8 | 0.000 | 0.017 | 0.000 | 1070 | 34.1 |
| 23.0 | 0.000 | 0.647 | 0.000 | 4380 | 140 |
| 23.2 | 0.000 | 5.188 | 0.000 | 10400 | 332 |
| 23.4 | 0.000 | 10.194 | 0.000 | 15000 | 480 |
| 23.6 | 0.000 | 7.976 | 0.000 | 13900 | 441 |
| 23.8 | 0.000 | 3.745 | 0.000 | 8470 | 270 |
| 24.0 | 0.000 | 0.616 | 0.000 | 3410 | 109 |
| 24.2 | 0.000 | 0.023 | 0.000 | 864 | 27.5 |

The peaks at 1.5 keV are below. A peak's place in LAK is the energy that has the same share of the electrons above it.

| Phase | Binding energy (eV) | In LAK (eV) | Height (b/eV per atom) | Made of |
| --- | --- | --- | --- | --- |
| Y | 0.4 ± <0.1 | 0.4 | 387 | Y d 69%, Y p 29% |
| Y | 23.5 ± 0.2 | 23.7 | 15200 | Y p 100% |

## Sr, a competing phase

In r²SCAN, on a 11×11×11 mesh, the Fermi level is at 2.5114 eV. The settings and the last cycles are below, and then, as a sample of VASP's projections, those of the highest filled band at the first k-point. The atoms are 1 Sr, in that order.

```
ENCUT = 500
ISMEAR = 0
SIGMA = 0.1
METAGGA = R2SCAN
LORBIT = 1
RWIGS = 1.45

       N       E                     dE             d eps       ncg     rms          rms(c)
DAV:   6    -0.198123420575E+02   -0.91093E-05   -0.58361E-05  1684   0.648E-02    0.117E-01
DAV:   7    -0.198123429226E+02   -0.86505E-06   -0.23087E-06  1504   0.135E-02
   1 F= -.19812343E+02 E0= -.19808708E+02  d E =-.726907E-02

band     5 # energy   -1.30828366 # occ.  2.00000000
ion      s     py     pz     px    dxy    dyz    dz2    dxz  x2-y2  fy3x2   fxyz   fyz2    fz3   fxz2   fzx2    fx3    tot
    1  0.089  0.000  0.000  0.000  0.000  0.000  0.000  0.000  0.000  0.000  0.000  0.000  0.000  0.000  0.000  0.000  0.089
```

In LAK, on a 11×11×11 mesh, the Fermi level is at 2.5016 eV. The settings and the last cycles are below, and then, as a sample of VASP's projections, those of the highest filled band at the first k-point. The atoms are 1 Sr, in that order.

```
ENCUT = 500
ISMEAR = 0
SIGMA = 0.1
METAGGA = LAK
LORBIT = 1
RWIGS = 1.45

       N       E                     dE             d eps       ncg     rms          rms(c)
DAV:  18     0.150959951836E+02   -0.20719E-05   -0.26785E-07   880   0.482E-03    0.672E-03
DAV:  19     0.150959947640E+02   -0.41958E-06   -0.46709E-07   756   0.891E-03
   1 F= 0.15095995E+02 E0= 0.15099331E+02  d E =-.667216E-02

band     5 # energy   -1.37850880 # occ.  2.00000000
ion      s     py     pz     px    dxy    dyz    dz2    dxz  x2-y2  fy3x2   fxyz   fyz2    fz3   fxz2   fzx2    fx3    tot
    1  0.087  0.000  0.000  0.000  0.000  0.000  0.000  0.000  0.000  0.000  0.000  0.000  0.000  0.000  0.000  0.000  0.087
```

The filled states of r²SCAN, per eV and atom, summed from VASP's projections with a Gaussian of standard deviation 0.15 eV, and the two spectra in barns per eV and atom, are below. Rows with next to no filled states are left out.

| Binding energy (eV) | Sr s | Sr p | Sr d | At 1.5 keV | At 6 keV |
| --- | --- | --- | --- | --- | --- |
| -0.4 | 0.000 | 0.001 | 0.001 | 12 | 0.3 |
| -0.2 | 0.001 | 0.007 | 0.016 | 38.3 | 0.984 |
| 0.0 | 0.006 | 0.024 | 0.063 | 78.7 | 2.09 |
| 0.2 | 0.018 | 0.031 | 0.108 | 111 | 3.11 |
| 0.4 | 0.024 | 0.025 | 0.102 | 122 | 3.64 |
| 0.6 | 0.027 | 0.020 | 0.081 | 122 | 4.01 |
| 0.8 | 0.040 | 0.027 | 0.073 | 124 | 4.43 |
| 1.0 | 0.041 | 0.026 | 0.059 | 117 | 4.42 |
| 1.2 | 0.031 | 0.018 | 0.033 | 101 | 4.01 |
| 1.4 | 0.032 | 0.018 | 0.023 | 90 | 3.76 |
| 1.6 | 0.037 | 0.020 | 0.019 | 83.4 | 3.62 |
| 1.8 | 0.028 | 0.015 | 0.011 | 72 | 3.23 |
| 2.0 | 0.024 | 0.011 | 0.007 | 61.7 | 2.87 |
| 2.2 | 0.029 | 0.011 | 0.005 | 56.7 | 2.72 |
| 2.4 | 0.027 | 0.010 | 0.004 | 50.5 | 2.49 |
| 2.6 | 0.020 | 0.006 | 0.002 | 42.5 | 2.16 |
| 2.8 | 0.022 | 0.005 | 0.001 | 36.8 | 1.93 |
| 3.0 | 0.020 | 0.004 | 0.001 | 31.3 | 1.69 |
| 3.2 | 0.015 | 0.002 | 0.000 | 25 | 1.38 |
| 3.4 | 0.014 | 0.002 | 0.000 | 18.8 | 1.07 |
| 3.6 | 0.009 | 0.001 | 0.000 | 12.4 | 0.719 |
| 3.8 | 0.004 | 0.000 | 0.000 | 6.35 | 0.376 |
| 4.0 | 0.001 | 0.000 | 0.000 | 2.32 | 0.139 |
| 18.6 | 0.000 | 0.001 | 0.000 | 458 | 14 |
| 18.8 | 0.000 | 0.121 | 0.000 | 2600 | 79.6 |
| 19.0 | 0.000 | 2.752 | 0.000 | 8130 | 249 |
| 19.2 | 0.000 | 11.959 | 0.000 | 14000 | 430 |
| 19.4 | 0.000 | 10.581 | 0.000 | 13400 | 412 |
| 19.6 | 0.000 | 1.981 | 0.000 | 7150 | 219 |
| 19.8 | 0.000 | 0.077 | 0.000 | 2110 | 64.7 |
| 20.0 | 0.000 | 0.001 | 0.000 | 346 | 10.6 |

The peaks at 1.5 keV are below. A peak's place in LAK is the energy that has the same share of the electrons above it.

| Phase | Binding energy (eV) | In LAK (eV) | Height (b/eV per atom) | Made of |
| --- | --- | --- | --- | --- |
| Sr | 0.8 ± <0.1 | 0.8 | 124 | Sr p 39%, Sr s 35%, Sr d 26% |
| Sr | 19.3 ± 0.1 | 19.4 | 14800 | Sr p 100% |

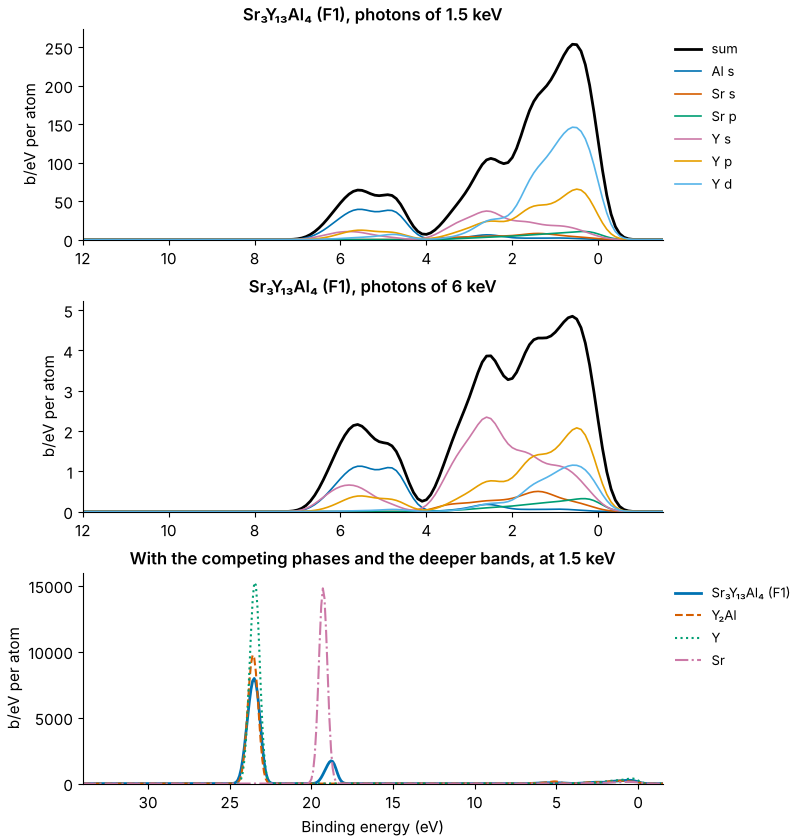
The valence photoemission of Sr3Y13Al4 (F1) in r²SCAN without spin–orbit coupling, by orbital at two photon energies, and beside its competing phases. Each crystal's energies are counted from its own valence top, or Fermi level if it has no gap, and lines are drawn 0.6 eV wide. The first two panels are scaled to the upper band, so a deeper peak may run off them.

## Wall times

Each is the whole time from the start to the converged result. Like runs can differ several times over from one machine to another.

```
VASP, r²SCAN, valence states, Sr3Y13Al4 (F1-1), 20 atoms, 500 eV, 10×6×2 k-points: 74.8 min on 16 virtual CPU cores (AMD EPYC)
VASP, LAK, valence states, Sr3Y13Al4 (F1-1), 20 atoms, 500 eV, 10×6×2 k-points: 75.7 min on 16 virtual CPU cores (AMD EPYC)
VASP, r²SCAN, valence states, Y2Al, 12 atoms, 500 eV, 7×6×4 k-points: 2.4 min on 16 virtual CPU cores (AMD EPYC)
VASP, LAK, valence states, Y2Al, 12 atoms, 500 eV, 7×6×4 k-points: 2.7 min on 16 virtual CPU cores (AMD EPYC)
VASP, r²SCAN, valence states, Y, 2 atoms, 500 eV, 12×12×7 k-points: 0.22 min on 16 virtual CPU cores (AMD EPYC)
VASP, LAK, valence states, Y, 2 atoms, 500 eV, 12×12×7 k-points: 0.55 min on 16 virtual CPU cores (AMD EPYC)
VASP, r²SCAN, valence states, Sr, 1 atoms, 500 eV, 11×11×11 k-points: 0.22 min on 16 virtual CPU cores (AMD EPYC)
VASP, LAK, valence states, Sr, 1 atoms, 500 eV, 11×11×11 k-points: 0.23 min on 16 virtual CPU cores (AMD EPYC)
```
